# Raman spectra of a single crystal: KRbAgSn3F9, polymorph F1

The nominal charges in KRbAgSn3F9 are K +1, Rb +1, Ag +1, Sn +2 and F -1.

## Ordering F1-1 (P1)

It stands for 66% of the polymorph at 300 K. Its modes are its own, so what follows isn't averaged with other orderings.

The modes are from r²SCAN+rVV10, and the response to a field from r²SCAN, in our DFT code.

A single crystal shows a mode's Raman tensor entry by entry. With the laser polarised along i and the analyser along j, a line's area goes as the square of the entry ij, summed over a degenerate mode's partners, times (ν₀ − ν)⁴ (n + 1)/ν, as in a powder. The tensors are those calculated for the Raman spectrum, in the Cartesian axes of the relaxed cell, and are printed in its log.

The largest area is that of the mode at 32 cm⁻¹ (A) in the geometry yy, where the squared entry is 0.1307 Å⁴/amu. With that as 100, at 532 nm and 300 K, the areas are:

| cm⁻¹ | Symmetry | xx | yy | zz | yz | xz | xy |
| --- | --- | --- | --- | --- | --- | --- | --- |
| 20.0 | A | 19.9 | 44.8 | 0.2 | 0.6 | 0.4 | 8.3 |
| 22.9 | A | 0.9 | 1.2 | 0.0 | 1.4 | 1.6 | 0.1 |
| 30.7 | A | 36.4 | 3.2 | 4.1 | 0.1 | 0.2 | 15.2 |
| 31.8 | A | 95.8 | 100.0 | 5.8 | 0.1 | 0.1 | 0.0 |
| 38.9 | A | 3.4 | 0.3 | 0.1 | 9.4 | 13.9 | 0.9 |
| 45.6 | A | 9.8 | 9.3 | 0.0 | 0.1 | 0.0 | 2.4 |
| 50.9 | A | 6.0 | 0.4 | 0.2 | 0.0 | 3.6 | 0.9 |
| 55.1 | A | 1.0 | 0.2 | 0.0 | 1.3 | 0.4 | 0.2 |
| 57.1 | A | 6.5 | 7.0 | 0.5 | 0.1 | 0.0 | 1.1 |
| 65.2 | A | 0.3 | 4.5 | 0.6 | 0.4 | 0.1 | 2.4 |
| 66.9 | A | 10.3 | 2.4 | 0.0 | 0.1 | 0.5 | 0.5 |
| 71.2 | A | 7.3 | 1.6 | 0.5 | 0.0 | 0.0 | 1.4 |
| 72.7 | A | 4.4 | 13.1 | 0.1 | 0.3 | 1.4 | 10.2 |
| 78.2 | A | 1.3 | 2.1 | 5.5 | 0.1 | 0.3 | 0.2 |
| 81.9 | A | 2.8 | 0.0 | 1.7 | 2.2 | 1.4 | 0.5 |
| 82.1 | A | 5.7 | 6.0 | 0.2 | 0.2 | 0.0 | 0.0 |
| 84.3 | A | 3.9 | 19.7 | 0.5 | 0.0 | 0.5 | 4.0 |
| 85.1 | A | 5.4 | 2.2 | 0.1 | 0.5 | 0.6 | 4.1 |
| 86.6 | A | 0.0 | 4.1 | 0.7 | 2.5 | 4.8 | 0.2 |
| 88.1 | A | 3.7 | 0.6 | 9.1 | 1.1 | 1.3 | 0.6 |
| 93.0 | A | 5.0 | 1.5 | 2.2 | 0.9 | 2.5 | 0.0 |
| 93.9 | A | 7.0 | 0.1 | 1.7 | 0.4 | 0.1 | 1.7 |
| 97.7 | A | 0.9 | 0.1 | 0.6 | 0.6 | 0.0 | 0.0 |
| 99.8 | A | 9.4 | 2.1 | 0.6 | 0.0 | 0.1 | 1.4 |
| 100.8 | A | 26.4 | 4.6 | 3.5 | 0.2 | 1.0 | 9.8 |
| 106.0 | A | 0.0 | 0.0 | 1.0 | 0.1 | 0.3 | 0.4 |
| 107.0 | A | 3.3 | 0.1 | 0.9 | 0.3 | 0.8 | 0.7 |
| 110.1 | A | 0.5 | 2.4 | 10.0 | 0.2 | 0.7 | 7.4 |
| 111.1 | A | 0.4 | 2.7 | 4.7 | 0.0 | 0.0 | 0.3 |
| 114.1 | A | 0.9 | 0.0 | 36.8 | 0.7 | 1.6 | 0.0 |
| 119.5 | A | 0.0 | 0.1 | 15.7 | 0.1 | 0.1 | 0.4 |
| 121.4 | A | 1.2 | 0.7 | 0.3 | 0.1 | 0.2 | 0.1 |
| 124.2 | A | 0.1 | 0.0 | 1.1 | 0.1 | 0.5 | 0.1 |
| 124.7 | A | 0.0 | 0.5 | 0.9 | 0.3 | 0.3 | 0.0 |
| 128.9 | A | 0.2 | 1.4 | 0.7 | 0.1 | 0.0 | 0.6 |
| 131.0 | A | 1.3 | 8.7 | 0.1 | 0.1 | 0.2 | 1.3 |
| 133.8 | A | 21.6 | 9.1 | 0.0 | 0.1 | 0.0 | 1.4 |
| 139.2 | A | 5.6 | 0.4 | 3.2 | 0.0 | 0.2 | 0.2 |
| 141.2 | A | 0.3 | 0.0 | 0.7 | 0.1 | 0.1 | 0.0 |
| 143.4 | A | 0.0 | 1.7 | 2.1 | 0.0 | 0.0 | 0.4 |
| 148.4 | A | 0.0 | 0.7 | 0.3 | 0.0 | 0.0 | 0.2 |
| 158.1 | A | 0.0 | 0.0 | 0.3 | 1.5 | 0.7 | 0.0 |
| 160.6 | A | 0.0 | 0.0 | 0.1 | 3.9 | 1.8 | 0.0 |
| 169.3 | A | 0.4 | 0.0 | 0.0 | 0.2 | 0.1 | 0.0 |
| 175.5 | A | 1.2 | 0.1 | 0.0 | 0.0 | 0.0 | 0.0 |
| 179.7 | A | 4.8 | 6.6 | 3.5 | 0.0 | 0.0 | 0.0 |
| 187.7 | A | 1.1 | 0.0 | 0.2 | 0.0 | 0.0 | 0.6 |
| 188.2 | A | 0.3 | 0.0 | 2.0 | 0.0 | 0.0 | 1.4 |
| 196.3 | A | 3.3 | 4.0 | 0.8 | 0.0 | 0.0 | 0.2 |
| 196.7 | A | 7.5 | 4.4 | 1.3 | 0.0 | 0.0 | 1.3 |
| 199.2 | A | 0.9 | 0.1 | 0.2 | 0.7 | 0.3 | 0.1 |
| 201.3 | A | 1.9 | 1.0 | 0.0 | 0.2 | 0.1 | 0.0 |
| 204.6 | A | 0.2 | 0.0 | 0.0 | 1.1 | 0.5 | 0.3 |
| 206.2 | A | 0.4 | 0.5 | 0.0 | 0.1 | 0.1 | 1.0 |
| 211.6 | A | 0.0 | 0.0 | 0.0 | 1.0 | 0.4 | 0.1 |
| 213.4 | A | 0.2 | 0.0 | 0.0 | 1.6 | 0.7 | 0.0 |
| 219.6 | A | 0.1 | 0.0 | 0.1 | 0.1 | 0.0 | 0.0 |
| 221.5 | A | 2.0 | 1.9 | 0.0 | 0.1 | 0.0 | 0.3 |
| 223.2 | A | 0.2 | 0.3 | 0.1 | 0.2 | 0.1 | 0.0 |
| 226.7 | A | 1.8 | 0.7 | 0.0 | 0.0 | 0.0 | 0.2 |
| 229.7 | A | 0.1 | 1.4 | 0.1 | 0.0 | 0.1 | 0.0 |
| 236.3 | A | 0.9 | 0.1 | 0.0 | 0.1 | 0.1 | 0.2 |
| 238.2 | A | 0.1 | 1.2 | 0.0 | 0.1 | 0.0 | 0.0 |
| 261.8 | A | 0.0 | 0.1 | 0.0 | 0.1 | 0.1 | 0.0 |
| 266.2 | A | 0.6 | 0.3 | 0.3 | 0.0 | 0.0 | 0.0 |
| 291.0 | A | 0.1 | 0.0 | 0.0 | 0.0 | 0.0 | 0.0 |
| 294.3 | A | 2.0 | 1.2 | 0.8 | 0.0 | 0.0 | 0.0 |
| 300.5 | A | 1.4 | 0.6 | 0.1 | 0.0 | 0.0 | 0.0 |
| 302.0 | A | 0.1 | 0.3 | 0.1 | 0.0 | 0.1 | 0.0 |
| 304.8 | A | 0.6 | 1.2 | 0.7 | 0.1 | 0.1 | 0.3 |
| 333.0 | A | 0.1 | 0.2 | 0.0 | 3.2 | 1.4 | 0.0 |
| 338.1 | A | 0.5 | 0.7 | 0.1 | 0.5 | 0.3 | 0.1 |
| 349.8 | A | 0.1 | 0.2 | 0.0 | 0.0 | 0.0 | 0.0 |
| 389.5 | A | 0.0 | 0.1 | 0.0 | 1.2 | 0.5 | 0.2 |
| 393.1 | A | 0.4 | 0.0 | 0.0 | 0.6 | 0.2 | 0.3 |
| 465.2 | A | 0.4 | 0.1 | 0.0 | 0.1 | 0.0 | 0.0 |
| 472.0 | A | 1.1 | 0.2 | 0.0 | 6.7 | 14.0 | 0.2 |
| 480.2 | A | 12.4 | 8.6 | 0.2 | 1.8 | 5.8 | 3.0 |
| 482.2 | A | 4.1 | 0.0 | 0.0 | 0.4 | 0.2 | 0.0 |
| 488.3 | A | 6.6 | 2.6 | 0.0 | 0.1 | 0.4 | 0.8 |
| 489.6 | A | 0.0 | 0.0 | 0.0 | 0.0 | 0.0 | 0.0 |
| 496.3 | A | 0.0 | 0.1 | 0.0 | 1.3 | 0.5 | 0.0 |
| 507.0 | A | 18.0 | 7.1 | 0.4 | 1.0 | 2.5 | 4.3 |
| 512.3 | A | 5.1 | 9.2 | 2.5 | 0.8 | 0.0 | 0.6 |
| 513.1 | A | 4.3 | 0.2 | 0.4 | 1.5 | 0.7 | 0.2 |
| 515.4 | A | 5.3 | 2.3 | 0.0 | 0.0 | 0.1 | 0.2 |
| 546.7 | A | 35.2 | 30.6 | 61.6 | 0.1 | 0.3 | 0.2 |

The polar modes' values are for transverse waves, and a geometry that makes a longitudinal or an oblique wave would shift them.

The Raman tensors are static ones, which hold for a laser well below the crystal's electronic transitions. On its k-mesh, r²SCAN+rVV10 gives a gap of 2.62 eV and a smallest direct gap of 2.81 eV. The r²SCAN run for the field gives a gap of 2.70 eV on its own mesh. The laser's 2.33 eV is 0.29 eV below the smallest calculated gap, where the approach to resonance can already strengthen some lines more than others.

These gaps are only a guide to where absorption starts, since semilocal functionals tend to make gaps too small, a k-mesh can miss the band edges, and excitons are left out. The modes' frequencies and symmetries don't depend on the laser, but the strengths are those of scattering far from resonance, and a spectrum measured with this laser may have different ones.

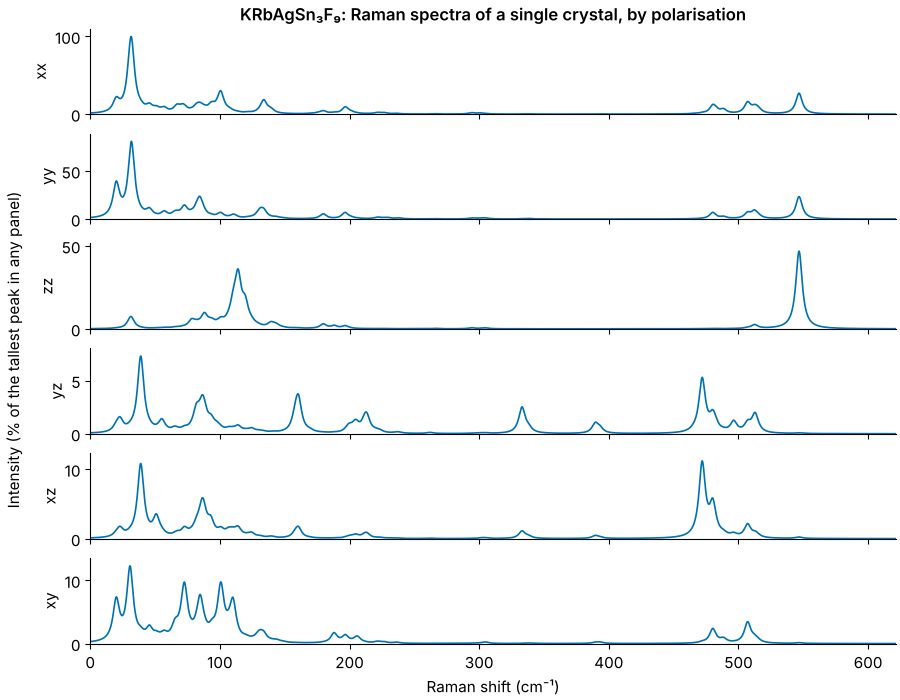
The Raman spectra of a single crystal of ordering F1-1 (P1) at 532 nm and 300 K, with resonance left out. Each panel's two letters are the Cartesian axes along which the incoming and the scattered light are polarised, and each has its own scale. Lines are drawn 6 cm⁻¹ wide.

## Ordering F1-3 (P1)

It stands for 20% of the polymorph at 300 K. Its modes are its own, so what follows isn't averaged with other orderings.

The modes are from r²SCAN+rVV10, and the response to a field from r²SCAN, in our DFT code.

A single crystal shows a mode's Raman tensor entry by entry. With the laser polarised along i and the analyser along j, a line's area goes as the square of the entry ij, summed over a degenerate mode's partners, times (ν₀ − ν)⁴ (n + 1)/ν, as in a powder. The tensors are those calculated for the Raman spectrum, in the Cartesian axes of the relaxed cell, and are printed in its log.

The largest area is that of the mode at 546 cm⁻¹ (A) in the geometry zz, where the squared entry is 10.2237 Å⁴/amu. With that as 100, at 532 nm and 300 K, the areas are:

| cm⁻¹ | Symmetry | xx | yy | zz | yz | xz | xy |
| --- | --- | --- | --- | --- | --- | --- | --- |
| 20.9 | A | 49.0 | 0.2 | 1.7 | 0.0 | 1.2 | 1.5 |
| 22.7 | A | 13.1 | 8.5 | 1.9 | 3.8 | 3.6 | 4.9 |
| 29.9 | A | 10.1 | 14.4 | 11.4 | 0.7 | 0.3 | 54.2 |
| 34.9 | A | 47.6 | 26.1 | 5.8 | 6.0 | 7.2 | 0.3 |
| 37.5 | A | 55.3 | 43.9 | 2.4 | 9.4 | 13.3 | 0.4 |
| 42.6 | A | 13.9 | 53.9 | 0.2 | 0.2 | 1.9 | 0.2 |
| 49.9 | A | 8.3 | 0.1 | 0.2 | 0.3 | 5.9 | 0.0 |
| 51.6 | A | 33.6 | 0.2 | 0.5 | 0.1 | 1.5 | 0.0 |
| 57.2 | A | 0.4 | 3.4 | 0.0 | 6.0 | 0.1 | 0.1 |
| 65.8 | A | 25.7 | 0.2 | 0.3 | 0.3 | 0.1 | 5.3 |
| 67.4 | A | 2.4 | 14.3 | 0.1 | 0.1 | 0.5 | 0.3 |
| 67.7 | A | 0.3 | 3.4 | 0.0 | 0.1 | 0.4 | 0.2 |
| 72.3 | A | 2.6 | 36.4 | 1.0 | 1.2 | 1.1 | 12.4 |
| 76.7 | A | 33.2 | 10.8 | 6.9 | 0.8 | 1.0 | 3.4 |
| 78.5 | A | 0.6 | 6.4 | 7.7 | 2.7 | 0.5 | 2.2 |
| 80.8 | A | 0.1 | 12.8 | 1.0 | 1.0 | 0.4 | 0.0 |
| 82.6 | A | 1.1 | 2.2 | 0.6 | 6.1 | 8.3 | 0.5 |
| 84.0 | A | 1.9 | 2.0 | 4.1 | 0.5 | 0.1 | 0.4 |
| 84.7 | A | 2.1 | 16.4 | 0.5 | 0.0 | 0.2 | 7.4 |
| 89.3 | A | 0.6 | 0.6 | 0.3 | 0.7 | 2.6 | 1.4 |
| 93.4 | A | 4.9 | 7.3 | 6.4 | 0.5 | 0.0 | 0.7 |
| 95.7 | A | 0.7 | 5.2 | 2.4 | 4.5 | 0.4 | 0.1 |
| 97.7 | A | 41.9 | 5.5 | 7.5 | 1.6 | 2.0 | 4.5 |
| 99.2 | A | 0.8 | 0.2 | 2.5 | 0.0 | 6.0 | 0.2 |
| 103.6 | A | 20.2 | 19.6 | 10.1 | 0.0 | 0.3 | 16.7 |
| 106.4 | A | 1.0 | 0.0 | 3.2 | 0.0 | 0.2 | 6.6 |
| 107.1 | A | 0.0 | 0.2 | 0.5 | 0.3 | 0.1 | 0.0 |
| 111.3 | A | 4.8 | 1.4 | 63.8 | 0.2 | 0.1 | 0.4 |
| 112.0 | A | 0.1 | 8.2 | 27.0 | 0.0 | 0.0 | 7.3 |
| 114.2 | A | 2.0 | 0.0 | 0.0 | 1.0 | 0.7 | 0.5 |
| 119.5 | A | 4.6 | 0.0 | 4.5 | 0.0 | 0.2 | 0.4 |
| 121.2 | A | 0.3 | 0.9 | 5.7 | 2.2 | 1.8 | 0.0 |
| 122.2 | A | 1.2 | 1.8 | 1.0 | 0.0 | 0.0 | 3.8 |
| 125.8 | A | 5.2 | 1.3 | 0.1 | 0.7 | 0.8 | 0.1 |
| 128.4 | A | 3.2 | 3.4 | 0.0 | 0.0 | 0.0 | 1.5 |
| 133.0 | A | 0.2 | 0.8 | 2.2 | 0.1 | 0.4 | 0.1 |
| 134.6 | A | 0.2 | 0.0 | 1.5 | 0.1 | 0.1 | 0.0 |
| 137.7 | A | 1.0 | 4.5 | 9.4 | 0.0 | 0.1 | 0.4 |
| 140.7 | A | 1.4 | 3.9 | 0.0 | 0.2 | 0.0 | 0.6 |
| 141.2 | A | 4.9 | 31.1 | 0.7 | 0.0 | 0.0 | 4.0 |
| 145.4 | A | 0.3 | 0.4 | 1.1 | 0.0 | 0.0 | 0.0 |
| 160.5 | A | 0.1 | 0.0 | 0.5 | 4.9 | 2.7 | 0.0 |
| 161.8 | A | 0.1 | 1.8 | 0.7 | 1.3 | 0.9 | 0.2 |
| 166.8 | A | 1.6 | 2.4 | 0.2 | 1.7 | 0.6 | 0.1 |
| 173.8 | A | 1.4 | 2.4 | 0.1 | 0.2 | 0.2 | 0.2 |
| 179.1 | A | 9.7 | 5.4 | 4.1 | 0.0 | 0.1 | 0.0 |
| 184.3 | A | 1.9 | 4.7 | 4.2 | 0.0 | 0.1 | 0.9 |
| 186.6 | A | 4.1 | 0.6 | 0.9 | 0.0 | 0.0 | 0.5 |
| 194.4 | A | 1.4 | 0.5 | 0.0 | 0.6 | 0.4 | 0.2 |
| 195.6 | A | 11.2 | 7.2 | 0.1 | 0.0 | 0.0 | 0.7 |
| 197.4 | A | 3.8 | 4.7 | 1.6 | 0.1 | 0.0 | 0.9 |
| 199.3 | A | 0.0 | 0.0 | 0.0 | 0.9 | 0.6 | 0.1 |
| 202.3 | A | 1.1 | 0.0 | 0.0 | 0.0 | 0.0 | 3.2 |
| 204.0 | A | 0.4 | 0.0 | 0.0 | 0.0 | 0.1 | 1.1 |
| 210.0 | A | 1.1 | 0.1 | 0.0 | 5.4 | 2.7 | 0.0 |
| 212.5 | A | 1.4 | 0.0 | 0.0 | 1.1 | 0.4 | 0.0 |
| 218.9 | A | 0.1 | 2.4 | 0.0 | 0.1 | 0.0 | 0.2 |
| 221.3 | A | 0.5 | 0.2 | 0.2 | 0.0 | 0.1 | 0.4 |
| 222.3 | A | 0.1 | 0.0 | 0.0 | 0.1 | 0.0 | 0.1 |
| 226.2 | A | 2.8 | 1.4 | 0.0 | 0.0 | 0.0 | 0.8 |
| 233.1 | A | 1.2 | 0.2 | 0.0 | 0.5 | 0.1 | 0.0 |
| 237.1 | A | 4.6 | 2.3 | 0.1 | 0.0 | 0.0 | 0.4 |
| 237.5 | A | 2.6 | 1.0 | 0.1 | 0.0 | 0.1 | 0.0 |
| 262.7 | A | 0.1 | 0.1 | 0.0 | 0.2 | 0.1 | 0.0 |
| 269.0 | A | 0.1 | 0.0 | 0.7 | 0.0 | 0.0 | 0.0 |
| 288.0 | A | 0.0 | 0.2 | 0.0 | 0.1 | 0.0 | 0.0 |
| 291.6 | A | 0.2 | 0.1 | 1.6 | 0.0 | 0.0 | 0.0 |
| 301.3 | A | 0.5 | 4.6 | 0.1 | 0.2 | 0.1 | 0.0 |
| 302.6 | A | 0.6 | 0.9 | 0.0 | 0.1 | 0.0 | 0.1 |
| 304.1 | A | 3.0 | 1.0 | 0.7 | 0.0 | 0.0 | 0.7 |
| 332.5 | A | 0.0 | 0.0 | 0.0 | 4.7 | 3.2 | 0.0 |
| 336.1 | A | 0.7 | 1.3 | 0.2 | 0.0 | 0.0 | 0.2 |
| 362.5 | A | 14.0 | 1.9 | 0.0 | 0.0 | 0.0 | 0.1 |
| 388.8 | A | 0.5 | 0.0 | 0.0 | 3.0 | 0.7 | 0.1 |
| 391.4 | A | 2.9 | 0.0 | 0.0 | 0.5 | 0.1 | 0.6 |
| 466.3 | A | 0.1 | 0.7 | 0.0 | 0.1 | 0.0 | 0.4 |
| 471.5 | A | 0.0 | 0.0 | 0.1 | 7.1 | 20.5 | 0.0 |
| 481.5 | A | 3.4 | 0.3 | 0.1 | 0.3 | 0.3 | 0.0 |
| 485.6 | A | 2.0 | 3.3 | 0.0 | 5.8 | 8.6 | 0.6 |
| 492.5 | A | 61.4 | 16.0 | 0.0 | 0.0 | 0.0 | 7.0 |
| 494.3 | A | 7.4 | 0.0 | 0.0 | 1.5 | 1.8 | 0.0 |
| 495.8 | A | 1.5 | 1.9 | 0.0 | 0.1 | 5.2 | 0.5 |
| 504.8 | A | 1.4 | 2.0 | 1.4 | 1.5 | 0.0 | 3.1 |
| 508.8 | A | 1.3 | 4.2 | 0.8 | 6.9 | 0.2 | 2.6 |
| 512.3 | A | 0.0 | 2.9 | 0.4 | 0.3 | 0.1 | 0.3 |
| 515.8 | A | 10.1 | 13.8 | 3.0 | 0.0 | 0.3 | 2.4 |
| 546.1 | A | 53.0 | 52.3 | 100.0 | 0.0 | 0.0 | 0.4 |

The polar modes' values are for transverse waves, and a geometry that makes a longitudinal or an oblique wave would shift them.

The Raman tensors are static ones, which hold for a laser well below the crystal's electronic transitions. On its k-mesh, r²SCAN+rVV10 gives a gap of 2.63 eV and a smallest direct gap of 2.83 eV. The r²SCAN run for the field gives a gap of 2.71 eV on its own mesh. The laser's 2.33 eV is 0.30 eV below the smallest calculated gap, where the approach to resonance can already strengthen some lines more than others.

These gaps are only a guide to where absorption starts, since semilocal functionals tend to make gaps too small, a k-mesh can miss the band edges, and excitons are left out. The modes' frequencies and symmetries don't depend on the laser, but the strengths are those of scattering far from resonance, and a spectrum measured with this laser may have different ones.

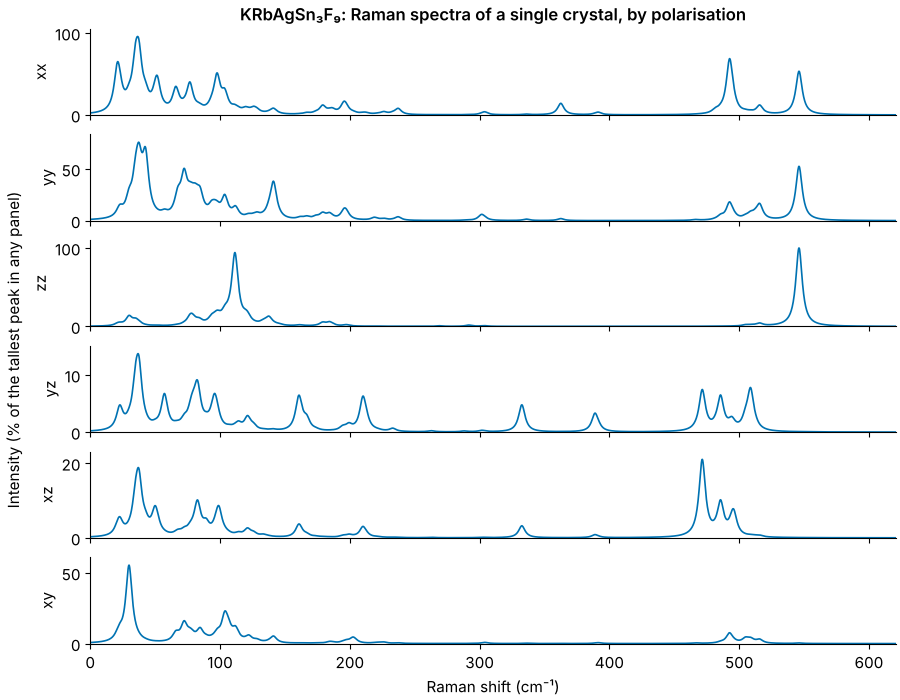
The Raman spectra of a single crystal of ordering F1-3 (P1) at 532 nm and 300 K, with resonance left out. Each panel's two letters are the Cartesian axes along which the incoming and the scattered light are polarised, and each has its own scale. Lines are drawn 6 cm⁻¹ wide.

## Ordering F1-4 (P1)

It stands for 13% of the polymorph at 300 K. Its modes are its own, so what follows isn't averaged with other orderings.

The modes are from r²SCAN+rVV10, and the response to a field from r²SCAN, in our DFT code.

A single crystal shows a mode's Raman tensor entry by entry. With the laser polarised along i and the analyser along j, a line's area goes as the square of the entry ij, summed over a degenerate mode's partners, times (ν₀ − ν)⁴ (n + 1)/ν, as in a powder. The tensors are those calculated for the Raman spectrum, in the Cartesian axes of the relaxed cell, and are printed in its log.

The largest area is that of the mode at 544 cm⁻¹ (A) in the geometry zz, where the squared entry is 10.4958 Å⁴/amu. With that as 100, at 532 nm and 300 K, the areas are:

| cm⁻¹ | Symmetry | xx | yy | zz | yz | xz | xy |
| --- | --- | --- | --- | --- | --- | --- | --- |
| 21.1 | A | 37.5 | 4.7 | 4.4 | 0.5 | 0.8 | 0.5 |
| 22.8 | A | 13.9 | 0.8 | 5.1 | 7.2 | 3.4 | 0.1 |
| 30.3 | A | 1.0 | 15.6 | 7.8 | 1.3 | 0.6 | 54.1 |
| 34.8 | A | 56.8 | 34.7 | 7.0 | 1.5 | 5.4 | 2.0 |
| 38.3 | A | 49.1 | 36.1 | 2.3 | 5.1 | 19.9 | 0.1 |
| 47.0 | A | 5.6 | 75.8 | 0.1 | 0.0 | 3.1 | 0.5 |
| 49.8 | A | 2.2 | 0.3 | 0.1 | 1.4 | 0.7 | 0.0 |
| 54.3 | A | 50.6 | 2.6 | 0.2 | 2.2 | 0.2 | 0.9 |
| 55.2 | A | 16.8 | 15.8 | 0.0 | 5.1 | 0.0 | 0.6 |
| 64.5 | A | 12.2 | 5.1 | 3.5 | 0.3 | 0.0 | 2.3 |
| 67.1 | A | 0.2 | 2.6 | 0.2 | 0.4 | 0.8 | 0.7 |
| 69.3 | A | 0.8 | 53.5 | 2.8 | 1.4 | 0.6 | 0.5 |
| 71.7 | A | 1.2 | 0.5 | 1.8 | 1.9 | 1.2 | 14.7 |
| 75.8 | A | 3.4 | 0.3 | 0.2 | 1.2 | 1.0 | 0.8 |
| 79.0 | A | 11.2 | 2.8 | 0.2 | 0.5 | 0.6 | 0.7 |
| 81.1 | A | 1.1 | 1.7 | 0.6 | 0.6 | 1.1 | 0.0 |
| 82.7 | A | 1.8 | 3.0 | 4.6 | 3.0 | 3.0 | 8.1 |
| 84.4 | A | 12.8 | 0.9 | 1.6 | 1.1 | 0.9 | 0.0 |
| 87.1 | A | 15.4 | 2.4 | 3.0 | 0.0 | 0.0 | 0.8 |
| 88.0 | A | 21.6 | 0.0 | 3.9 | 0.5 | 4.5 | 0.2 |
| 91.1 | A | 5.7 | 8.6 | 0.7 | 0.1 | 0.1 | 1.9 |
| 95.0 | A | 0.2 | 3.0 | 1.7 | 3.0 | 1.0 | 2.2 |
| 96.4 | A | 21.4 | 15.1 | 2.1 | 3.3 | 1.2 | 12.9 |
| 98.9 | A | 0.0 | 2.3 | 3.0 | 3.4 | 3.9 | 0.4 |
| 101.8 | A | 3.9 | 26.6 | 0.8 | 0.1 | 0.6 | 1.9 |
| 103.4 | A | 6.3 | 1.0 | 4.9 | 0.2 | 0.0 | 12.5 |
| 105.4 | A | 1.7 | 0.6 | 0.0 | 0.6 | 0.0 | 2.4 |
| 110.4 | A | 0.1 | 0.0 | 25.4 | 0.0 | 0.0 | 0.4 |
| 114.3 | A | 6.5 | 8.4 | 45.8 | 0.0 | 0.1 | 0.9 |
| 117.6 | A | 8.6 | 0.9 | 27.9 | 0.2 | 1.0 | 2.1 |
| 118.0 | A | 0.0 | 4.5 | 14.9 | 1.1 | 1.1 | 1.1 |
| 121.6 | A | 0.8 | 0.0 | 1.6 | 0.6 | 0.8 | 0.2 |
| 123.1 | A | 0.0 | 0.4 | 1.7 | 0.1 | 0.1 | 2.8 |
| 125.9 | A | 2.2 | 3.2 | 2.0 | 0.1 | 1.1 | 0.4 |
| 129.8 | A | 6.2 | 0.4 | 0.0 | 0.0 | 0.0 | 0.2 |
| 131.4 | A | 0.6 | 4.0 | 0.4 | 0.2 | 0.1 | 0.5 |
| 136.1 | A | 0.0 | 1.2 | 2.6 | 0.0 | 0.2 | 0.5 |
| 137.7 | A | 0.3 | 13.7 | 3.3 | 0.1 | 0.1 | 1.9 |
| 138.9 | A | 1.7 | 30.6 | 1.0 | 0.1 | 0.0 | 4.7 |
| 143.5 | A | 0.2 | 0.0 | 0.1 | 0.1 | 0.2 | 0.0 |
| 146.4 | A | 1.0 | 0.4 | 0.1 | 0.1 | 0.1 | 0.1 |
| 159.0 | A | 0.0 | 0.3 | 1.0 | 0.4 | 0.3 | 0.2 |
| 160.0 | A | 0.4 | 1.0 | 0.1 | 6.0 | 3.0 | 0.1 |
| 166.9 | A | 5.7 | 4.1 | 0.2 | 1.3 | 0.4 | 0.2 |
| 174.7 | A | 2.3 | 3.9 | 0.0 | 0.4 | 0.4 | 0.4 |
| 178.9 | A | 11.0 | 4.2 | 1.7 | 0.0 | 0.2 | 0.2 |
| 186.1 | A | 1.0 | 4.7 | 5.2 | 0.0 | 0.1 | 0.8 |
| 189.4 | A | 0.2 | 0.0 | 0.6 | 0.0 | 0.0 | 0.3 |
| 193.1 | A | 3.3 | 0.9 | 0.0 | 0.8 | 0.3 | 0.8 |
| 196.6 | A | 4.0 | 1.4 | 0.3 | 0.1 | 0.0 | 0.1 |
| 198.5 | A | 7.3 | 4.8 | 1.2 | 0.0 | 0.0 | 0.8 |
| 201.5 | A | 0.6 | 0.0 | 0.0 | 1.7 | 1.0 | 0.4 |
| 204.4 | A | 0.1 | 0.2 | 0.0 | 0.1 | 0.1 | 0.2 |
| 205.7 | A | 0.3 | 0.0 | 0.0 | 0.0 | 0.0 | 3.2 |
| 208.9 | A | 1.2 | 0.1 | 0.0 | 3.1 | 1.4 | 0.0 |
| 210.4 | A | 0.5 | 0.0 | 0.0 | 1.9 | 0.8 | 0.0 |
| 219.6 | A | 1.2 | 0.1 | 0.5 | 0.0 | 0.0 | 0.3 |
| 220.2 | A | 0.0 | 3.2 | 0.2 | 0.1 | 0.1 | 0.1 |
| 220.5 | A | 0.0 | 0.1 | 0.1 | 0.1 | 0.1 | 0.0 |
| 228.1 | A | 2.6 | 0.9 | 0.1 | 0.0 | 0.0 | 1.0 |
| 232.0 | A | 0.1 | 0.2 | 0.0 | 0.7 | 0.2 | 0.0 |
| 235.9 | A | 5.9 | 2.8 | 0.2 | 0.0 | 0.0 | 0.6 |
| 239.5 | A | 3.8 | 1.5 | 0.2 | 0.0 | 0.0 | 0.0 |
| 261.6 | A | 0.0 | 0.1 | 0.0 | 0.2 | 0.1 | 0.0 |
| 265.0 | A | 0.5 | 0.0 | 0.4 | 0.0 | 0.0 | 0.0 |
| 288.4 | A | 0.2 | 0.3 | 0.0 | 0.1 | 0.1 | 0.0 |
| 295.4 | A | 0.2 | 0.0 | 2.1 | 0.0 | 0.0 | 0.1 |
| 298.5 | A | 2.8 | 4.1 | 0.0 | 0.1 | 0.2 | 0.2 |
| 303.0 | A | 0.0 | 0.3 | 0.0 | 0.1 | 0.0 | 0.0 |
| 303.4 | A | 2.6 | 2.0 | 0.5 | 0.0 | 0.0 | 0.4 |
| 332.3 | A | 0.2 | 0.1 | 0.0 | 4.5 | 2.6 | 0.0 |
| 337.5 | A | 0.5 | 0.8 | 0.1 | 0.8 | 0.6 | 0.2 |
| 360.3 | A | 17.1 | 3.2 | 0.0 | 0.0 | 0.0 | 0.0 |
| 388.4 | A | 0.0 | 0.0 | 0.0 | 2.6 | 0.8 | 0.0 |
| 390.1 | A | 2.8 | 0.0 | 0.0 | 0.0 | 0.0 | 0.5 |
| 462.9 | A | 0.0 | 0.9 | 0.1 | 0.1 | 0.1 | 0.4 |
| 472.1 | A | 0.0 | 0.0 | 0.1 | 8.8 | 22.7 | 0.0 |
| 479.9 | A | 6.5 | 0.8 | 0.2 | 2.0 | 1.5 | 0.3 |
| 482.8 | A | 1.3 | 0.9 | 0.0 | 2.6 | 2.4 | 0.0 |
| 490.6 | A | 66.2 | 14.9 | 0.0 | 0.2 | 0.2 | 5.3 |
| 492.1 | A | 2.3 | 5.4 | 0.0 | 2.0 | 2.6 | 1.6 |
| 494.8 | A | 1.7 | 2.9 | 0.0 | 0.0 | 6.4 | 0.7 |
| 504.6 | A | 4.4 | 0.3 | 0.2 | 3.6 | 0.0 | 0.7 |
| 508.2 | A | 0.1 | 10.1 | 0.7 | 3.1 | 0.1 | 5.4 |
| 512.0 | A | 0.1 | 2.6 | 0.5 | 0.5 | 0.0 | 0.2 |
| 515.2 | A | 6.4 | 6.7 | 1.0 | 0.0 | 0.6 | 1.7 |
| 544.1 | A | 52.4 | 51.7 | 100.0 | 0.0 | 0.0 | 0.4 |

The polar modes' values are for transverse waves, and a geometry that makes a longitudinal or an oblique wave would shift them.

The Raman tensors are static ones, which hold for a laser well below the crystal's electronic transitions. On its k-mesh, r²SCAN+rVV10 gives a gap of 2.62 eV and a smallest direct gap of 2.81 eV. The r²SCAN run for the field gives a gap of 2.70 eV on its own mesh. The laser's 2.33 eV is 0.29 eV below the smallest calculated gap, where the approach to resonance can already strengthen some lines more than others.

These gaps are only a guide to where absorption starts, since semilocal functionals tend to make gaps too small, a k-mesh can miss the band edges, and excitons are left out. The modes' frequencies and symmetries don't depend on the laser, but the strengths are those of scattering far from resonance, and a spectrum measured with this laser may have different ones.

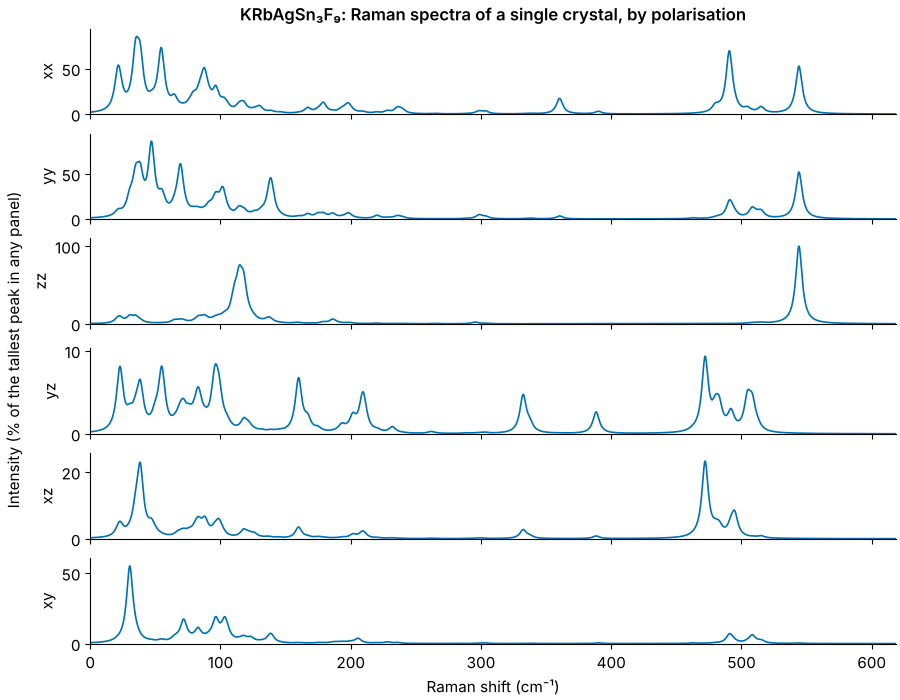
The Raman spectra of a single crystal of ordering F1-4 (P1) at 532 nm and 300 K, with resonance left out. Each panel's two letters are the Cartesian axes along which the incoming and the scattered light are polarised, and each has its own scale. Lines are drawn 6 cm⁻¹ wide.
